# Phonon polaritons: Na4SrTe2F2, polymorph F1

The nominal charges in Na4SrTe2F2 are Na +1, Sr +2, Te -2 and F -1.

The state of this polymorph that was run is F1-1.

The modes are from r²SCAN+rVV10, and the response to a field from r²SCAN, in our DFT code.

Light and a polar vibration of the same frequency mix into a phonon polariton. Its wave vector is k = 2πν√ε(ν), where ε(ν) is ε∞ plus each mode's S/(ν₀² − ν²). The strengths S follow from the Born charges and the modes, and are printed in the log of the infrared spectrum.

With ε∞ of 3.836, 3.899 and 4.006 along x, y and z, and without damping, these give the following. A dash marks a negative permittivity, at which no wave travels.

| cm⁻¹ | ε xx | ε yy | ε zz | k/2π along x, y, z's fields (cm⁻¹) |
| --- | --- | --- | --- | --- |
| 5.4 | 8.83 | 10.10 | 9.17 | 16 17 16 |
| 10.4 | 8.86 | 10.14 | 9.19 | 31 33 32 |
| 15.4 | 8.89 | 10.21 | 9.23 | 46 49 47 |
| 20.4 | 8.95 | 10.32 | 9.29 | 61 66 62 |
| 25.4 | 9.03 | 10.46 | 9.36 | 76 82 78 |
| 30.4 | 9.12 | 10.65 | 9.46 | 92 99 93 |
| 35.4 | 9.25 | 10.90 | 9.58 | 108 117 110 |
| 40.4 | 9.40 | 11.23 | 9.74 | 124 135 126 |
| 45.4 | 9.60 | 11.68 | 9.95 | 141 155 143 |
| 50.4 | 9.86 | 12.32 | 10.25 | 158 177 161 |
| 55.4 | 10.27 | 13.36 | 10.88 | 178 202 183 |
| 60.4 | 8.31 | 15.39 | 3.84 | 174 237 118 |
| 65.4 | 10.67 | 22.48 | 9.99 | 214 310 207 |
| 70.4 | 11.45 | -14.74 | 10.66 | 238 – 230 |
| 75.4 | 12.55 | 6.01 | 11.23 | 267 185 253 |
| 80.4 | 14.56 | 9.47 | 11.87 | 307 247 277 |
| 85.4 | 20.18 | 11.64 | 12.67 | 384 291 304 |
| 90.4 | -238.47 | 13.89 | 13.79 | – 337 336 |
| 95.4 | 1.49 | 17.04 | 19.99 | 116 394 427 |
| 100.4 | 7.09 | 22.87 | 17.01 | 267 480 414 |
| 105.4 | 10.18 | 39.79 | 21.16 | 336 665 485 |
| 110.4 | 13.84 | -3313.36 | 31.13 | 411 – 616 |
| 115.4 | 22.12 | -25.48 | 126.94 | 543 – 1300 |
| 120.4 | 167.24 | -9.05 | 219.59 | 1557 – 1784 |
| 125.4 | -13.35 | -3.31 | -3.05 | – – – |
| 130.4 | -2.17 | 0.48 | -15.06 | – 90 – |
| 135.4 | 1.68 | 1.68 | -1.56 | 176 176 – |
| 140.4 | 4.08 | 4.09 | 2.59 | 284 284 226 |
| 145.4 | 6.66 | -31.89 | 5.84 | 375 – 351 |
| 150.4 | 18.78 | 2.09 | 10.20 | 652 217 480 |
| 155.4 | -0.25 | 3.76 | 24.17 | – 301 764 |
| 160.4 | 3.67 | 4.81 | -30.07 | 307 352 – |
| 165.4 | 5.27 | 5.74 | -4.45 | 380 396 – |
| 170.4 | 6.51 | 6.71 | 0.48 | 435 441 118 |
| 175.4 | 7.80 | 7.83 | 3.33 | 490 491 320 |
| 180.4 | 9.49 | 9.29 | 6.12 | 556 550 446 |
| 185.4 | 12.30 | 11.47 | 10.66 | 650 628 605 |
| 190.4 | 19.14 | 15.38 | 28.87 | 833 747 1023 |
| 195.4 | 89.07 | 25.47 | -29.39 | 1844 986 – |
| 200.4 | -16.57 | 140.64 | -7.25 | – 2377 – |
| 205.4 | -4.05 | -29.27 | -2.79 | – – – |
| 210.4 | -0.25 | -10.17 | -0.68 | – – – |
| 215.4 | 1.75 | -4.74 | 0.68 | 285 – 178 |
| 220.4 | 3.12 | -2.03 | 1.77 | 389 – 293 |
| 225.4 | 4.23 | -0.30 | 2.86 | 464 – 381 |
| 230.4 | 5.28 | 1.02 | 4.36 | 529 233 481 |
| 235.4 | 6.40 | 2.30 | 8.88 | 595 357 702 |
| 240.4 | 7.75 | 4.49 | -8.78 | 669 509 – |
| 245.4 | 9.61 | -0.91 | 0.06 | 761 – 61 |
| 250.4 | 12.67 | 3.15 | 1.83 | 891 444 338 |
| 255.4 | 19.39 | 5.16 | 2.89 | 1125 580 434 |
| 260.4 | 51.56 | 8.69 | 3.85 | 1870 768 511 |
| 265.4 | -43.86 | 29.65 | 4.99 | – 1445 593 |
| 270.4 | -11.21 | -12.64 | 6.76 | – – 703 |
| 275.4 | -3.94 | -3.33 | 10.70 | – – 901 |
| 280.4 | 0.43 | -0.80 | 34.32 | 183 – 1643 |
| 285.4 | 6.75 | 0.56 | -17.72 | 741 214 – |
| 290.4 | -283.22 | 1.60 | -5.36 | – 367 – |
| 295.4 | -9.49 | 2.66 | -2.36 | – 482 – |
| 300.4 | -4.65 | 4.28 | -0.97 | – 621 – |
| 305.4 | -2.76 | 9.24 | -0.14 | – 928 – |
| 310.4 | -1.68 | -21.15 | 0.41 | – – 199 |
| 315.4 | -0.95 | -3.18 | 0.81 | – – 284 |
| 320.4 | -0.41 | -0.93 | 1.12 | – – 339 |
| 325.4 | 0.01 | 0.02 | 1.37 | 24 42 381 |
| 330.4 | 0.34 | 0.57 | 1.57 | 193 249 414 |
| 335.4 | 0.62 | 0.94 | 1.75 | 264 326 443 |
| 340.4 | 0.86 | 1.22 | 1.89 | 315 377 468 |
| 345.4 | 1.06 | 1.44 | 2.02 | 356 415 491 |
| 350.4 | 1.24 | 1.62 | 2.14 | 390 447 512 |
| 355.4 | 1.39 | 1.78 | 2.24 | 420 474 531 |
| 360.4 | 1.53 | 1.91 | 2.33 | 446 498 550 |
| 365.4 | 1.66 | 2.02 | 2.41 | 471 519 567 |
| 370.4 | 1.77 | 2.12 | 2.48 | 493 539 584 |
| 375.4 | 1.87 | 2.21 | 2.55 | 514 558 600 |
| 380.4 | 1.97 | 2.29 | 2.61 | 533 576 615 |
| 385.4 | 2.05 | 2.36 | 2.67 | 552 593 630 |
| 390.4 | 2.13 | 2.43 | 2.72 | 570 609 644 |
| 395.4 | 2.20 | 2.49 | 2.77 | 587 624 659 |
| 400.4 | 2.27 | 2.55 | 2.82 | 603 639 672 |
| 405.4 | 2.33 | 2.60 | 2.86 | 619 654 686 |

Where some of the whole tensor's principal values are negative and others positive the crystal is hyperbolic, and guides light on cones. These are the ranges over which the number of negative values stays the same, leaving out those narrower than 3 cm⁻¹:

| From (cm⁻¹) | To (cm⁻¹) | Signs |
| --- | --- | --- |
| 69 | 72 | one principal value negative |
| 90 | 95 | one principal value negative |
| 110 | 116 | one principal value negative |
| 121 | 126 | all three negative |
| 133 | 137 | one principal value negative |
| 152 | 156 | one principal value negative |
| 159 | 170 | one principal value negative |
| 193 | 196 | one principal value negative |
| 196 | 201 | two negative |
| 203 | 211 | all three negative |
| 213 | 226 | one principal value negative |
| 239 | 244 | one principal value negative |
| 263 | 267 | one principal value negative |
| 267 | 280 | two negative |
| 283 | 290 | one principal value negative |
| 290 | 306 | two negative |
| 309 | 325 | two negative |

A flat face binds a surface polariton near where ε rises through −1, and a small sphere resonates where it rises through −2. Taking each axis as if it were isotropic, and leaving out crossings that lie within 1 cm⁻¹ of a mode with strength along that axis:

| Axis | ε = −1 (cm⁻¹) | ε = −2 (cm⁻¹) |
| --- | --- | --- |
| x | 94, 132, 155, 209, 279, 315 | 94, 131, 155, 208, 278, 309 |
| y | 72, 129, 147, 223, 245, 280, 320 | 72, 127, 147, 220, 245, 278, 317 |
| z | 119, 126, 136, 168, 209, 244, 300 | 119, 126, 135, 167, 207, 243, 296 |

With a break of under 0.5 cm⁻¹ taken as none, the widest band in which ε is under −1 is 290.2–315.0 cm⁻¹ along x, 201.3–223.2 cm⁻¹ along y and 282.3–300.2 cm⁻¹ along z. Such a band can end within 1 cm⁻¹ of a mode, and so at a crossing that the table leaves out.

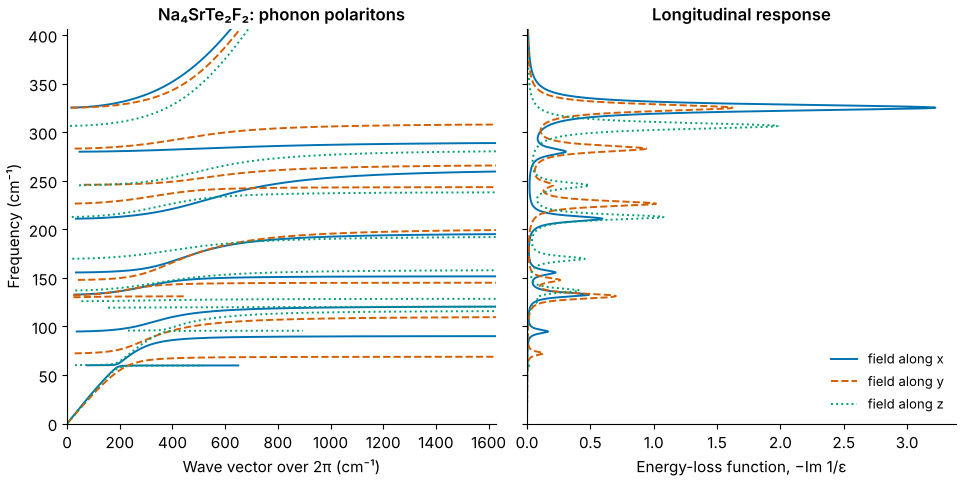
Left: the dispersion of light in polymorph F1 of Na4SrTe2F2, without damping, for a field along each Cartesian axis. No wave travels where a curve is missing. Right: the energy-loss function with the assumed widths, which peaks at the longitudinal frequencies.

The widest ranges over which it is hyperbolic without a break, on a grid with steps of 0.07 cm⁻¹, are 263–325, 211–226 and 159–170 cm⁻¹.
